# The orderings of CaSm5Po4P3 on framework F1

The nominal charges in CaSm5Po4P3 are Ca +2, Sm +3, Po -2 and P -3. This lists ways in which its elements can be arranged on one framework, each relaxed, atoms and cell together. These energies come from the open learned potential PET-MAD (pet-mad-s v1.6.0), an open potential that learned r²SCAN, not from DFT, and are for static structures at zero pressure.

Framework F1 was taken from state S1. In its cell of 52 atoms, P and Po share sites and Ca and Sm share sites, which gives 323261568630 arrangements. With the shared sites taken as alike it has space group Pm, and 4 symmetry operations map the cell on itself. 963 distinct ones were relaxed. A lattice cluster expansion proposed most of them, by importance sampling, but every energy is the potential's own. In 137 the atoms left the framework as they relaxed.

The mean cell, in Å and degrees: a 8.278, b 8.420, c 24.604, α 83.3, β 89.7, γ 119.5
Every site is shared.
The shared sites:
1 0.678 0.845 0.855
2 0.267 0.031 0.143
3 0.469 0.431 0.000
4 0.870 0.723 0.721
5 0.370 0.253 0.558
6 0.554 0.118 0.288
7 0.699 0.911 0.431
8 0.826 0.646 0.930
9 0.008 0.022 0.514
10 0.410 0.320 0.218
11 0.114 0.226 0.072
12 0.525 0.543 0.783
13 0.376 0.256 0.357
14 0.170 0.334 0.856
15 0.762 0.524 0.143
16 0.967 0.933 0.001
17 0.387 0.255 0.711
18 0.618 0.748 0.583
19 0.562 0.629 0.288
20 0.687 0.389 0.425
21 0.306 0.129 0.927
22 0.219 0.450 0.619
23 0.915 0.829 0.213
24 0.624 0.736 0.072
25 0.035 0.033 0.779
26 0.878 0.762 0.367
27 0.171 0.834 0.857
28 0.763 0.030 0.144
29 0.968 0.437 0.001
30 0.368 0.731 0.723
31 0.872 0.257 0.558
32 0.055 0.116 0.287
33 0.199 0.910 0.432
34 0.315 0.629 0.926
35 0.506 0.021 0.515
36 0.906 0.319 0.219
37 0.616 0.224 0.074
38 0.027 0.545 0.784
39 0.875 0.259 0.357
40 0.669 0.333 0.857
41 0.262 0.527 0.144
42 0.468 0.930 0.000
43 0.880 0.246 0.712
44 0.128 0.747 0.586
45 0.062 0.630 0.289
46 0.192 0.388 0.426
47 0.831 0.137 0.929
48 0.730 0.458 0.625
49 0.417 0.838 0.215
50 0.117 0.737 0.072
51 0.508 0.030 0.779
52 0.377 0.765 0.365

Each line gives the elements on the shared sites in that order, the space group before relaxing if it isn't P1, the number of arrangements that symmetry makes the same as this one, the relaxed volume in Å³/atom, and the energy in meV per atom above the lowest state of CaSm5Po4P3 that the search found. These are the 100 lowest of the 963, in no order.

P Po P Po Po P Po Ca Sm Sm Sm Sm Sm P Po Po Po Po P Po Ca Sm Sm Sm Sm Sm P Po P Po Po P Po Ca Sm Sm Sm Sm Sm P P P Po Po P Po Ca Sm Sm Sm Sm Sm, Cm, ×2, 28.01, +6.9
P Po P Po Po P Po Ca Sm Sm Sm Sm Sm P Po P Po Po P Po Ca Sm Sm Sm Sm Sm Po P P Po Po P Po Ca Sm Sm Sm Sm Sm P P Po Po Po P Po Ca Sm Sm Sm Sm Sm, ×4, 27.97, +15.6
P Po P Po Po P Po Ca Sm Sm Sm Sm Sm P Po P Po Po P Po Sm Sm Sm Sm Sm Sm Po P P Po Po P Po Ca Sm Sm Sm Sm Sm P Po P Po Po P Po Ca Sm Sm Sm Ca Sm, ×4, 27.91, +18.6
P Po Po Po Po P Po Ca Sm Sm Sm Sm Sm P Po Po Po Po P Po Sm Sm Sm Ca Sm Sm P P P Po Po P Po Ca Sm Sm Sm Sm Sm P P P Po Po P Po Ca Sm Sm Sm Sm Sm, ×4, 27.94, +15.7
P Po P Po Po P Po Ca Sm Sm Sm Sm Sm P Po P Po Po P Po Sm Sm Sm Sm Sm Sm P Po P Po Po P Po Ca Ca Sm Sm Sm Sm P Po P Po Po P Po Ca Sm Sm Sm Sm Sm, ×4, 27.91, +19.4
P Po P Po Po P Po Ca Sm Sm Sm Sm Sm P Po P P Po P Po Ca Sm Sm Sm Sm Sm P Po Po Po Po P Po Ca Sm Sm Sm Sm Sm P Po P Po Po P Po Ca Sm Sm Sm Sm Sm, Cm, ×2, 27.89, +19.5
P Po P Po Po P Po Sm Sm Sm Sm Sm Sm P Po P Po Po P Po Ca Sm Sm Sm Ca Sm P Po P Po Po P Po Ca Sm Sm Sm Sm Sm P Po P Po Po P Po Ca Sm Sm Sm Sm Sm, Cm, ×2, 27.97, +19.8
P Po P Po Po P Po Sm Sm Sm Sm Sm Sm P Po P Po Po P Po Ca Sm Sm Sm Sm Sm P Po P Po Po P Po Ca Sm Sm Sm Sm Sm P Po P Po Po P Po Ca Sm Sm Ca Sm Sm, ×4, 27.95, +17.4
P Po P Po Po P Po Ca Sm Sm Ca Sm Sm P Po P Po Po P Po Sm Sm Sm Sm Sm Sm P Po P Po Po P Po Ca Sm Sm Sm Sm Sm Po P P Po Po P Po Ca Sm Sm Sm Sm Sm, ×4, 27.99, +19.4
P Po P Po Po P Po Ca Sm Sm Sm Sm Sm P P P Po Po P Po Ca Sm Sm Sm Ca Sm Po Po P Po Po P Po Ca Sm Sm Sm Sm Sm P Po P Po Po P Po Sm Sm Sm Sm Sm Sm, ×4, 27.82, +20.5
P Po P Po Po P Po Ca Sm Sm Sm Sm Sm P P Po Po Po P Po Ca Sm Sm Sm Sm Sm P Po Po Po Po P Po Ca Sm Sm Sm Sm Sm P P P Po Po P Po Ca Sm Sm Sm Sm Sm, ×4, 27.95, +17.1
P Po P Po Po P Po Ca Sm Sm Sm Sm Sm Po P P Po Po P Po Sm Sm Sm Ca Sm Sm Po P P Po Po P Po Ca Sm Sm Sm Sm Sm P Po P Po Po P Po Ca Sm Sm Sm Sm Sm, ×4, 28.00, +14.6
Po Po Po Po Po P Po Ca Sm Sm Sm Sm Sm P Po P Po Po P Po Ca Sm Sm Sm Ca Sm P P P Po Po P Po Sm Sm Sm Sm Sm Sm P P P Po Po P Po Ca Sm Sm Sm Sm Sm, ×4, 27.90, +18.5
P Po P Po Po P Po Sm Sm Sm Ca Sm Sm P Po P Po Po P Po Ca Sm Sm Sm Sm Sm P Po P Po Po P Po Ca Sm Sm Sm Sm Sm P Po P Po Po P Po Ca Sm Sm Sm Sm Sm, Cm, ×2, 27.98, +9.0
Po P P Po Po P Po Ca Sm Sm Sm Sm Sm P Po P P Po P Po Ca Sm Sm Sm Sm Sm P Po Po Po Po P Po Ca Sm Sm Sm Sm Sm P Po P Po Po P Po Ca Sm Sm Sm Sm Sm, Cm, ×2, 27.99, +20.4
P Po P Po Po P Po Ca Sm Sm Sm Sm Sm P Po P Po Po P Po Ca Sm Sm Sm Sm Sm P Po P Po Po P Po Ca Sm Sm Sm Sm Sm P Po P Po Po P Po Ca Sm Sm Sm Sm Sm, Pm, ×1, 27.97, +2.9
P P P Po Po P Po Ca Sm Sm Sm Sm Sm P Po Po Po Po P Po Ca Sm Sm Sm Sm Sm Po P P Po Po P Po Ca Sm Sm Sm Sm Sm P Po P Po Po P Po Ca Sm Sm Sm Sm Sm, ×4, 28.03, +16.6
P Po P Po Po P Po Ca Sm Sm Sm Sm Sm P Po P Po Po P Po Ca Sm Sm Sm Sm Sm Po Po P Po Po P Po Ca Sm Sm Sm Sm Sm P Po P P Po P Po Ca Sm Sm Sm Sm Sm, Cm, ×2, 27.99, +12.6
P P P Po Po P Po Ca Sm Sm Sm Sm Sm P Po P Po Po P Po Ca Sm Sm Sm Sm Sm P Po Po Po Po P Po Ca Sm Sm Sm Sm Sm Po P P Po Po P Po Ca Sm Sm Sm Sm Sm, ×4, 28.06, +10.6
P Po P Po Po P Po Ca Sm Sm Sm Sm Sm P P Po Po Po P Po Ca Sm Sm Sm Sm Sm P Po P Po Po P Po Ca Sm Sm Sm Sm Sm P Po P Po Po P Po Ca Sm Sm Sm Sm Sm, Cm, ×2, 28.07, +13.9
P Po P Po Po P Po Ca Sm Sm Sm Sm Sm Po P P Po Po P Po Ca Sm Sm Sm Sm Sm P Po P Po Po P Po Sm Sm Sm Ca Sm Sm P Po P Po Po P Po Ca Sm Sm Sm Sm Sm, Cm, ×2, 28.01, +15.0
P Po P Po Po P Po Ca Sm Sm Sm Sm Sm P P P Po Po P Po Ca Sm Sm Sm Sm Sm P Po Po Po Po P Po Ca Sm Sm Sm Sm Sm P Po P Po Po P Po Ca Sm Sm Sm Sm Sm, ×4, 28.01, +14.0
Po P P Po Po P Po Ca Sm Sm Sm Sm Sm P Po Po Po Po P Po Ca Sm Sm Sm Sm Sm P Po P Po Po P Po Ca Sm Sm Sm Sm Sm P P P Po Po P Po Ca Sm Sm Sm Sm Sm, ×4, 27.97, +8.8
P Po P P Po P Po Ca Sm Sm Sm Sm Sm Po Po P Po Po P Po Ca Sm Sm Sm Sm Sm P P P Po Po P Po Ca Sm Sm Sm Sm Sm Po Po P Po Po P Po Ca Sm Sm Sm Sm Sm, ×4, 28.00, +15.7
P Po P P Po P Po Ca Sm Sm Sm Sm Sm P P P Po Po P Po Ca Sm Sm Sm Sm Sm Po Po P Po Po P Po Ca Sm Sm Sm Sm Sm P Po Po Po Po P Po Ca Sm Sm Sm Sm Sm, ×4, 28.00, +18.9
P Po P Po Po P Po Ca Sm Sm Sm Sm Sm P Po P Po Po P Po Ca Sm Sm Sm Sm Sm P Po Po Po Po P Po Ca Sm Sm Sm Sm Sm P Po P Po Po P P Ca Sm Sm Sm Sm Sm, ×4, 28.13, +20.4
Po P P Po Po P Po Ca Sm Sm Sm Sm Sm P Po P Po Po Po Po Ca Sm Sm Sm Sm Sm P P P Po Po P Po Ca Sm Sm Sm Sm Sm P Po P Po Po P Po Ca Sm Sm Sm Sm Sm, Cm, ×2, 28.04, +20.9
P Po P Po Po P Po Ca Sm Sm Sm Sm Sm Po Po P Po Po P Po Ca Sm Sm Sm Sm Sm Po P P Po Po P Po Ca Sm Sm Sm Sm Sm P P P Po Po P Po Ca Sm Sm Sm Sm Sm, ×4, 27.99, +12.5
P P P Po Po P Po Ca Sm Sm Sm Sm Sm Po P P Po Po P Po Ca Sm Sm Sm Sm Sm Po Po P Po Po P Po Sm Sm Sm Ca Sm Sm P Po P Po Po P Po Ca Sm Sm Sm Sm Sm, ×4, 28.00, +16.4
P P P Po Po P Po Ca Sm Sm Sm Sm Sm P P Po Po Po P Po Ca Sm Sm Sm Sm Sm Po Po P Po Po P Po Ca Sm Sm Sm Sm Sm P Po P Po Po P Po Ca Sm Sm Sm Sm Sm, ×4, 27.99, +16.8
P P P Po Po P Po Ca Sm Sm Sm Sm Sm P Po P Po Po P Po Ca Sm Sm Sm Sm Sm Po Po P Po Po P Po Ca Sm Sm Sm Sm Sm P Po P Po Po P Po Ca Sm Sm Sm Sm Sm, Cm, ×2, 28.02, +7.5
P Po P Po Po P Po Ca Sm Sm Sm Sm Sm Po P P Po Po P Po Sm Sm Sm Ca Sm Sm Po Po P Po Po P Po Ca Sm Sm Sm Sm Sm P P P Po Po P Po Ca Sm Sm Sm Sm Sm, ×4, 28.00, +15.7
P Po P Po Po P P Ca Sm Sm Sm Sm Sm P Po P Po Po P Po Ca Sm Sm Sm Sm Sm Po Po P Po Po P Po Ca Sm Sm Sm Sm Sm P Po P Po Po P Po Ca Sm Sm Sm Sm Sm, Cm, ×2, 28.08, +18.5
Po Po P Po Po P Po Ca Sm Sm Sm Sm Sm P P P Po Po P Po Ca Sm Sm Sm Sm Sm Po Po P Po Po P Po Ca Sm Sm Sm Sm Sm P P P Po Po P Po Ca Sm Sm Sm Sm Sm, Pm, ×1, 27.91, +13.8
P Po P Po Po P Po Ca Sm Sm Sm Sm Sm Po P P Po Po P Po Ca Sm Sm Sm Sm Sm P Po P Po Po P Po Ca Sm Sm Sm Sm Sm P P Po Po Po P Po Ca Sm Sm Sm Sm Sm, Cm, ×2, 28.14, +18.0
P Po P Po Po P Po Ca Sm Sm Sm Sm Sm P Po P Po Po P Po Sm Sm Sm Sm Sm Sm Po Po P Po Po P Po Ca Sm Sm Sm Sm Sm P P P Po Po P Po Ca Sm Sm Ca Sm Sm, ×4, 27.88, +20.4
Po P P Po Po P Po Ca Sm Sm Sm Sm Sm P P P Po Po P Po Ca Sm Sm Sm Sm Sm Po Po P Po Po P Po Ca Sm Sm Sm Sm Sm Po P P Po Po P Po Ca Sm Sm Sm Sm Sm, ×4, 27.93, +18.2
P Po Po Po Po P Po Ca Sm Sm Sm Sm Sm P P P Po Po P Po Sm Sm Sm Sm Sm Sm P P P Po Po P Po Ca Sm Sm Sm Ca Sm Po Po P Po Po P Po Ca Sm Sm Sm Sm Sm, ×4, 27.99, +20.2
P Po P Po Po P Po Ca Sm Sm Sm Sm Sm P Po P Po Po P Po Sm Sm Sm Sm Sm Sm P P P Po Po P Po Ca Sm Sm Sm Sm Sm Po Po P Po Po P Po Ca Sm Sm Ca Sm Sm, ×4, 27.93, +20.0
P Po P Po Po P Po Ca Sm Sm Sm Sm Sm P Po P Po Po P Po Ca Sm Sm Sm Sm Sm P Po P Po Po P Po Sm Sm Sm Ca Sm Sm Po P P Po Po P Po Ca Sm Sm Sm Sm Sm, Cm, ×2, 27.98, +17.4
P Po P Po Po P Po Sm Sm Sm Ca Sm Sm P P P Po Po P Po Sm Sm Sm Ca Sm Sm Po Po P Po Po P Po Sm Sm Sm Ca Sm Sm P Po P Po Po P Po Ca Sm Sm Sm Sm Sm, ×4, 27.91, +19.2
P Po P Po Po P Po Ca Sm Sm Ca Sm Sm P Po P Po Po P Po Ca Sm Sm Sm Sm Sm Po P P Po Po P Po Sm Sm Sm Sm Sm Sm P Po P Po Po P Po Ca Sm Sm Sm Sm Sm, ×4, 27.92, +18.9
P P P Po Po P Po Ca Sm Sm Sm Sm Sm P Po Po Po Po P Po Ca Sm Sm Sm Sm Sm Po Po P Po Po P Po Ca Sm Sm Sm Sm Sm P P P Po Po P Po Ca Sm Sm Sm Sm Sm, ×4, 27.99, +10.3
P Po P Po Po P Po Ca Sm Sm Sm Sm Sm P Po P Po Po P Po Ca Sm Sm Sm Sm Sm P Po P Po Po P Po Ca Sm Sm Sm Sm Sm Po Po P P Po P Po Ca Sm Sm Sm Sm Sm, ×4, 27.81, +13.2
P Po P Po Po P Po Ca Sm Sm Sm Sm Sm Po P P Po Po P Po Ca Sm Sm Sm Sm Sm P Po P Po Po P Po Ca Sm Sm Sm Sm Sm Po P P Po Po P Po Ca Sm Sm Sm Sm Sm, Pm, ×1, 27.86, +11.4
P Po P Po Po P Po Ca Sm Sm Sm Sm Sm Po P P Po Po P Po Sm Sm Sm Sm Ca Sm P Po P Po Po P Po Ca Sm Sm Sm Sm Sm P Po P Po Po P Po Ca Sm Sm Sm Sm Sm, ×4, 28.00, +19.0
Po Po P Po Po P Po Ca Sm Sm Sm Sm Sm Po P P Po Po P Po Ca Sm Sm Sm Sm Sm P Po P Po Po P Po Ca Sm Sm Sm Sm Sm P P P Po Po P Po Ca Sm Sm Sm Sm Sm, ×4, 27.95, +13.3
P Po P Po Po P Po Ca Sm Sm Sm Sm Sm P Po P Po Po P Po Ca Sm Sm Sm Sm Sm P P P Po Po P Po Ca Sm Sm Sm Sm Sm P Po Po Po Po P Po Ca Sm Sm Sm Sm Sm, ×4, 28.09, +13.9
P Po P Po Po P Po Ca Sm Sm Sm Sm Sm Po P P Po Po P Po Ca Sm Sm Sm Sm Sm P Po P Po Po P P Ca Sm Sm Sm Sm Sm P Po Po Po Po P Po Ca Sm Sm Sm Sm Sm, ×4, 27.78, +19.9
P Po P Po Po P Po Ca Sm Sm Sm Sm Sm Po Po P Po Po P Po Ca Sm Sm Sm Ca Sm P P P Po Po P Po Ca Sm Sm Sm Sm Sm Po P P Po Po P Po Sm Sm Sm Sm Sm Sm, ×4, 27.83, +19.1
P Po P Po Po P Po Ca Sm Sm Sm Sm Sm Po Po P Po Po P Po Ca Sm Sm Sm Sm Sm P Po P Po Po P Po Ca Sm Sm Sm Sm Sm P P P Po Po P Po Ca Sm Sm Sm Sm Sm, Cm, ×2, 28.08, +9.3
P Po P Po Po P Po Ca Sm Sm Sm Sm Sm Po Po P Po Po P Po Ca Sm Sm Sm Sm Sm P Po P P Po P Po Ca Sm Sm Sm Sm Sm P Po P Po Po P Po Ca Sm Sm Sm Sm Sm, Cm, ×2, 28.21, +18.0
Po P P Po Po P Po Ca Sm Sm Sm Sm Sm Po P P Po Po P Po Ca Sm Sm Sm Sm Sm P Po P Po Po P Po Ca Sm Sm Sm Sm Sm P Po P Po Po P Po Ca Sm Sm Sm Sm Sm, ×4, 27.96, +11.8
P Po P Po Po P Po Ca Sm Sm Sm Sm Sm P P P Po Po P Po Ca Sm Sm Sm Sm Sm Po Po P Po Po P Po Ca Sm Sm Sm Sm Sm P Po P Po Po P Po Ca Sm Sm Sm Sm Sm, ×4, 27.95, +6.6
P P P Po Po P Po Ca Sm Sm Sm Sm Sm P Po P Po Po P Po Ca Sm Sm Sm Ca Sm P Po P Po Po P Po Ca Sm Sm Sm Sm Sm Po Po P Po Po P Po Sm Sm Sm Sm Sm Sm, ×4, 27.91, +16.9
P P P Po Po P Po Ca Sm Sm Sm Sm Sm P Po P Po Po P Po Ca Sm Sm Sm Sm Sm Po Po P Po Po P Po Ca Sm Sm Sm Sm Sm Po P P Po Po P Po Ca Sm Sm Sm Sm Sm, ×4, 27.96, +13.4
P Po P Po Po P Po Ca Sm Sm Sm Sm Sm P Po P Po Po P Po Ca Sm Sm Sm Sm Sm P P P Po Po P Po Ca Sm Sm Sm Sm Sm P Po P Po Po Po Po Ca Sm Sm Sm Sm Sm, Cm, ×2, 28.06, +19.6
P Po P Po Po P Po Ca Sm Sm Sm Sm Sm Po P P Po Po P Po Sm Sm Sm Sm Sm Sm Po P P Po Po P Po Ca Sm Sm Sm Sm Sm P Po P Po Po P Po Ca Sm Sm Sm Ca Sm, ×4, 27.98, +18.6
P Po P Po Po P Po Ca Sm Sm Sm Sm Sm P P P Po Po P Po Sm Sm Sm Ca Sm Sm P Po P Po Po P Po Ca Sm Sm Sm Sm Sm P Po Po Po Po P Po Ca Sm Sm Sm Sm Sm, ×4, 27.96, +14.6
P Po P Po Po P Po Ca Sm Sm Sm Sm Sm Po P Po Po Po P Po Ca Sm Sm Sm Sm Sm P Po P Po Po P Po Ca Sm Sm Sm Sm Sm P P P Po Po P Po Ca Sm Sm Sm Sm Sm, Cm, ×2, 28.07, +11.2
P Po P Po Po P Po Ca Sm Sm Sm Sm Sm P Po P Po Po P Po Ca Sm Sm Sm Sm Sm P Po P Po Po P Po Ca Sm Sm Sm Sm Sm Po Po P Po Po P P Ca Sm Sm Sm Sm Sm, Cm, ×2, 28.20, +17.6
P Po P Po Po P Po Ca Sm Sm Sm Sm Sm P Po P Po Po P Po Sm Sm Ca Sm Sm Sm P Po P Po Po P Po Ca Sm Sm Sm Sm Sm P Po P Po Po P Po Ca Sm Sm Sm Sm Sm, ×4, 27.82, +19.9
P Po P Po Po P Po Ca Sm Sm Sm Sm Sm P Po P Po Po P Po Ca Sm Sm Sm Sm Sm P P P Po Po P Po Ca Sm Sm Sm Sm Sm Po Po P Po Po P Po Ca Sm Sm Sm Sm Sm, ×4, 28.11, +9.6
Po Po P Po Po P Po Sm Sm Sm Ca Sm Sm P Po P Po Po P Po Ca Sm Sm Sm Sm Sm P P P Po Po P Po Ca Sm Sm Sm Sm Sm P Po P Po Po P Po Ca Sm Sm Sm Sm Sm, ×4, 27.98, +14.5
P Po P Po Po P Po Ca Sm Sm Sm Sm Sm P Po P Po Po P Po Ca Sm Sm Sm Ca Sm P Po P Po Po P Po Ca Sm Sm Sm Sm Sm P Po P Po Po P Po Sm Sm Sm Sm Sm Sm, ×4, 27.98, +18.9
P Po P Po Po P Po Ca Sm Sm Sm Sm Sm P Po P Po Po P Po Ca Sm Sm Sm Sm Sm P Po P Po Po P Po Ca Sm Sm Sm Sm Sm Po Po P Po P P Po Ca Sm Sm Sm Sm Sm, ×4, 27.75, +16.4
P P P Po Po P Po Ca Sm Sm Sm Sm Sm Po P P Po Po P Po Ca Sm Sm Sm Sm Sm Po P Po Po Po P Po Ca Sm Sm Sm Sm Sm P Po P Po Po P Po Ca Sm Sm Sm Sm Sm, ×4, 27.95, +14.6
P Po P Po Po P Po Ca Sm Sm Sm Sm Sm P Po P Po Po P Po Ca Sm Sm Sm Sm Sm P Po P Po Po P Po Ca Sm Sm Sm Sm Sm P Po P Po Po P Po Sm Sm Sm Ca Sm Sm, Cm, ×2, 27.99, +9.0
P Po P Po Po P Po Sm Sm Sm Ca Sm Sm P Po P Po Po P Po Ca Sm Sm Sm Sm Sm Po Po P Po Po P Po Ca Sm Sm Sm Sm Sm P P P Po Po P Po Ca Sm Sm Sm Sm Sm, ×4, 27.91, +13.7
Po P P Po Po P Po Ca Sm Sm Sm Sm Sm P P P Po Po P Po Ca Sm Sm Sm Sm Sm Po Po P Po Po P Po Ca Sm Sm Sm Sm Sm P Po P Po Po P Po Ca Sm Sm Sm Sm Sm, ×4, 27.93, +10.5
P Po P Po Po P Po Ca Sm Sm Sm Sm Sm Po P P Po Po P Po Ca Sm Sm Sm Sm Sm P Po P Po Po P Po Ca Sm Sm Sm Sm Sm P Po P Po Po P Po Ca Sm Sm Sm Sm Sm, Cm, ×2, 28.07, +7.8
P P P Po Po P Po Ca Sm Sm Sm Sm Sm Po Po P Po Po P Po Ca Sm Sm Sm Sm Sm P Po P Po Po P Po Ca Sm Sm Sm Sm Sm Po P P Po Po P Po Ca Sm Sm Sm Sm Sm, ×4, 27.84, +12.2
Po P P Po Po P Po Ca Sm Sm Sm Sm Sm P Po P Po Po P P Ca Sm Sm Sm Sm Sm Po Po P Po Po P Po Ca Sm Sm Sm Sm Sm P Po P Po Po P Po Ca Sm Sm Sm Sm Sm, ×4, 28.00, +18.3
P Po P Po Po P Po Ca Sm Sm Sm Sm Sm P Po P Po Po P Po Ca Sm Sm Sm Sm Sm P Po P Po Po P Po Ca Sm Sm Sm Ca Sm P Po P Po Po P Po Sm Sm Sm Sm Sm Sm, Cm, ×2, 27.96, +19.7
P Po P Po Po P Po Ca Sm Sm Sm Sm Sm P P Po Po Po P Po Ca Sm Sm Sm Sm Sm Po Po P Po Po P Po Ca Sm Sm Sm Sm Sm P P P Po Po P Po Ca Sm Sm Sm Sm Sm, ×4, 27.93, +9.2
P Po P Po Po P Po Ca Sm Sm Sm Sm Sm P P P Po Po P Po Ca Sm Sm Sm Sm Sm Po Po Po Po Po P Po Ca Sm Sm Sm Sm Sm P P P Po Po P Po Ca Sm Sm Sm Sm Sm, Cm, ×2, 27.93, +19.5
P P P Po Po P Po Ca Sm Sm Sm Sm Sm Po Po P Po Po P Po Ca Sm Sm Sm Sm Sm Po P P Po Po P Po Ca Sm Sm Sm Sm Sm P Po P Po Po P Po Ca Sm Sm Sm Sm Sm, ×4, 28.00, +12.8
P P P Po Po P Po Ca Sm Sm Sm Sm Sm P P P Po Po P Po Ca Sm Sm Sm Sm Sm Po P Po Po Po P Po Ca Sm Sm Sm Sm Sm Po Po P Po Po P Po Ca Sm Sm Sm Sm Sm, ×4, 27.96, +15.8
P Po P Po Po P Po Ca Sm Sm Sm Sm Sm Po Po P Po Po P Po Ca Sm Sm Sm Sm Sm Po P P Po Po P Po Sm Sm Sm Ca Sm Sm P P P Po Po P Po Ca Sm Sm Sm Sm Sm, ×4, 27.95, +19.7
P Po P Po Po P Po Ca Sm Sm Sm Sm Sm P P P Po Po P Po Ca Sm Sm Sm Sm Sm Po Po P Po Po P Po Ca Sm Sm Sm Sm Sm Po Po P P Po P Po Ca Sm Sm Sm Sm Sm, ×4, 27.87, +16.1
P Po P Po Po P Po Ca Sm Sm Sm Sm Sm P Po P Po Po P P Ca Sm Sm Sm Sm Sm P Po P Po Po P Po Ca Sm Sm Sm Sm Sm Po Po P Po Po P Po Ca Sm Sm Sm Sm Sm, Cm, ×2, 28.21, +17.6
P Po P Po Po P Po Ca Sm Sm Sm Sm Sm P Po P Po Po P Po Ca Sm Ca Sm Sm Sm P Po P Po Po P Po Sm Sm Sm Sm Sm Sm P Po P Po Po P Po Ca Sm Sm Sm Sm Sm, Cm, ×2, 27.82, +19.6
P Po P Po Po P Po Ca Sm Sm Sm Sm Sm P Po P Po Po P Po Sm Sm Sm Ca Sm Sm P P P Po Po P Po Ca Sm Sm Sm Sm Sm Po Po P Po Po P Po Ca Sm Sm Sm Sm Sm, ×4, 27.94, +13.1
Po Po P P Po P Po Ca Sm Sm Sm Sm Sm P Po P Po Po P Po Ca Sm Sm Sm Sm Sm P Po P Po Po P Po Ca Sm Sm Sm Sm Sm P Po P Po Po P Po Ca Sm Sm Sm Sm Sm, ×4, 28.03, +16.7
P P P Po Po P Po Ca Sm Sm Sm Sm Sm P Po Po Po Po P Po Ca Sm Sm Sm Sm Sm P Po Po Po Po P Po Ca Sm Sm Sm Sm Sm P P P Po Po P Po Ca Sm Sm Sm Sm Sm, ×4, 27.99, +10.0
P Po P Po Po P Po Ca Sm Sm Ca Sm Sm P Po P Po Po P Po Sm Sm Sm Sm Sm Sm P Po P Po Po P Po Ca Sm Sm Sm Sm Sm P Po P Po Po P Po Ca Sm Sm Sm Sm Sm, ×4, 27.95, +15.9
P Po P Po Po P Po Ca Sm Sm Sm Sm Sm P Po P Po Po P Po Sm Sm Sm Sm Sm Sm P Po P Po Po P Po Ca Sm Sm Sm Sm Sm P Po P Po Po P Po Ca Sm Sm Ca Sm Sm, Cm, ×2, 27.96, +16.2
P Po P Po Po P Po Ca Sm Sm Sm Sm Sm P Po P Po Po P Po Ca Sm Sm Sm Sm Sm Po P P Po Po P Po Ca Sm Sm Sm Sm Sm P Po P Po Po P Po Ca Sm Sm Sm Sm Sm, Cm, ×2, 27.99, +5.9
P Po P Po Po P Po Ca Sm Sm Sm Sm Sm P Po P Po Po P P Ca Sm Sm Sm Sm Sm P Po P Po Po P Po Ca Sm Sm Sm Sm Sm P Po Po Po Po P Po Ca Sm Sm Sm Sm Sm, Cm, ×2, 28.16, +20.7
P P P Po Po P Po Ca Sm Sm Sm Sm Sm Po Po P Po Po P Po Ca Sm Sm Sm Sm Sm P P P Po Po P Po Ca Sm Sm Sm Sm Sm Po Po P Po Po P Po Ca Sm Sm Sm Sm Sm, Pm, ×1, 28.01, +15.1
P P P Po Po P Po Ca Sm Sm Sm Sm Sm Po P P Po Po P Po Sm Sm Sm Sm Ca Sm P Po P Po Po P Po Sm Sm Sm Sm Ca Sm Po Po P Po Po P Po Ca Sm Sm Sm Sm Sm, ×4, 27.55, +20.2, left the framework
P P P Po Po P Po Ca Sm Sm Sm Sm Sm P Po P Po Po P Po Ca Sm Sm Sm Sm Sm P Po Po Po Po P Po Ca Sm Sm Sm Sm Sm P Po P Po Po P Po Ca Sm Sm Sm Sm Sm, Cm, ×2, 28.04, +6.4
P Po Po Po Po P Po Ca Sm Sm Sm Sm Sm P P P Po Po P Po Ca Sm Sm Sm Sm Sm Po P P Po Po P Po Ca Sm Sm Sm Sm Sm P Po P Po Po P Po Ca Sm Sm Sm Sm Sm, ×4, 27.96, +14.9
P Po P Po Po P P Ca Sm Sm Sm Sm Sm P Po Po Po Po P Po Ca Sm Sm Sm Sm Sm P Po P Po Po P Po Ca Sm Sm Sm Sm Sm P Po P Po Po P Po Ca Sm Sm Sm Sm Sm, ×4, 27.88, +19.5
P Po P Po Po P Po Ca Sm Sm Sm Sm Sm P Po P Po Po P Po Sm Sm Sm Sm Sm Sm P Po P Po Po P Po Ca Sm Sm Sm Ca Sm P Po P Po Po P Po Ca Sm Sm Sm Sm Sm, Cm, ×2, 27.98, +12.7
P Po P Po Po P P Ca Sm Sm Sm Sm Sm P Po P Po Po P Po Ca Sm Sm Sm Sm Sm P Po Po Po Po P Po Ca Sm Sm Sm Sm Sm P Po P Po Po P Po Ca Sm Sm Sm Sm Sm, Cm, ×2, 27.91, +19.9
P Po Po Po Po P P Ca Sm Sm Sm Sm Sm P Po P Po Po P Po Ca Sm Sm Sm Sm Sm P Po P Po Po P Po Ca Sm Sm Sm Sm Sm P Po P Po Po P Po Ca Sm Sm Sm Sm Sm, Cm, ×2, 27.95, +20.2
P Po P Po Po P Po Sm Sm Sm Sm Sm Sm P Po P Po Po P Po Ca Sm Sm Sm Sm Sm P Po P Po Po P Po Ca Ca Sm Sm Sm Sm P Po P Po Po P Po Ca Sm Sm Sm Sm Sm, Cm, ×2, 27.91, +20.0
P P Po Po Po P Po Ca Sm Sm Sm Sm Sm P Po P Po Po P Po Ca Sm Sm Sm Sm Sm P Po P Po Po P Po Ca Sm Sm Sm Sm Sm P Po P Po Po P Po Ca Sm Sm Sm Sm Sm, Cm, ×2, 28.02, +14.1
P P P Po Po P Po Ca Sm Sm Sm Sm Sm Po Po P Po Po P Po Ca Sm Sm Sm Sm Sm Po Po P Po Po P Po Ca Sm Sm Sm Sm Sm P P P Po Po P Po Ca Sm Sm Sm Sm Sm, ×4, 28.00, +14.4

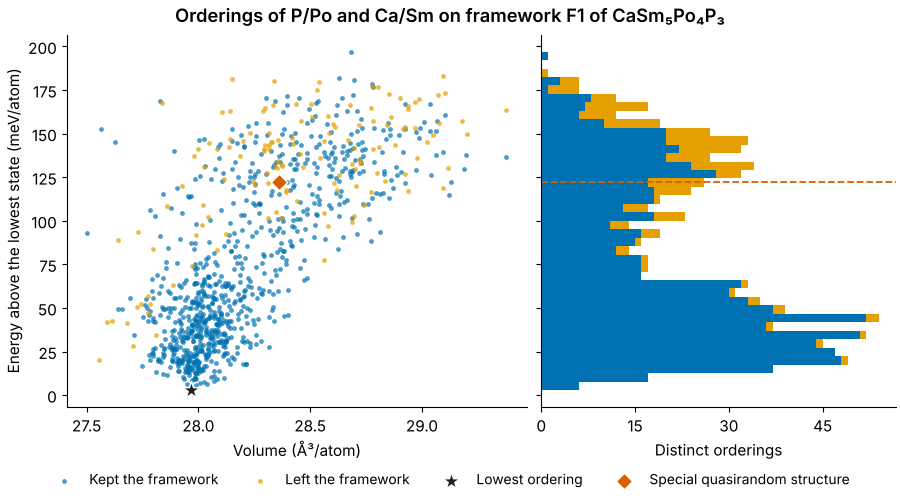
A sample of 963 orderings of P/Po and Ca/Sm in the 52-atom cell of framework F1, weighted towards low energies, lies from +2.9 to +197.1 meV/atom once relaxed. The special quasirandom structure lies at +122.3. In 137 the atoms left the framework.
